# The orderings of CaTi2V4O15 on framework F2

The nominal charges in CaTi2V4O15 are Ca +2, Ti +4, V +5 and O -2. This lists ways in which its elements can be arranged on one framework, each relaxed, atoms and cell together. These energies come from a learned interatomic potential, not from DFT, and are for static structures at zero pressure.

Framework F2 was taken from state S9. In its cell of 44 atoms, Ti and V share sites, which gives 495 arrangements. With the shared sites taken as alike it has space group C2/m, and 4 symmetry operations map the cell on itself. Symmetry leaves 255 distinct ones, and all were relaxed.

The mean cell, in Å and degrees: a 3.662, b 7.621, c 20.586, α 98.1, β 95.1, γ 103.9
Its other atoms, in fractional coordinates:
Ca 0.003 0.905 0.600
Ca 0.000 0.096 0.400
O 0.678 0.963 0.898
O 0.890 0.351 0.934
O 0.278 0.092 0.968
O 0.483 0.803 0.663
O 0.813 0.337 0.789
O 0.584 0.093 0.575
O 0.833 0.545 0.621
O 0.022 0.725 0.819
O 0.218 0.364 0.572
O 0.082 0.722 0.942
O 0.378 0.722 0.530
O 0.360 0.501 0.722
O 0.209 0.098 0.823
O 0.169 0.135 0.695
O 0.431 0.500 0.863
O 0.168 0.457 0.379
O 0.418 0.908 0.426
O 0.783 0.638 0.428
O 0.981 0.276 0.181
O 0.184 0.661 0.210
O 0.105 0.648 0.067
O 0.319 0.037 0.103
O 0.517 0.196 0.337
O 0.717 0.905 0.033
O 0.624 0.275 0.470
O 0.915 0.276 0.059
O 0.789 0.902 0.177
O 0.638 0.501 0.277
O 0.566 0.499 0.136
O 0.833 0.865 0.304
The shared sites:
1 0.678 0.305 0.555
2 0.278 0.287 0.761
3 0.820 0.170 0.973
4 0.362 0.578 0.645
5 0.150 0.938 0.872
6 0.953 0.527 0.866
7 0.176 0.830 0.026
8 0.723 0.713 0.238
9 0.320 0.695 0.446
10 0.850 0.063 0.128
11 0.055 0.474 0.133
12 0.644 0.423 0.355

Each line gives the elements on the shared sites in that order, the space group before relaxing if it isn't P1, the number of arrangements that symmetry makes the same as this one, the relaxed volume in Å³/atom, and the energy in meV per atom above the lowest state of CaTi2V4O15 that the search found. These are the 100 lowest of the 255, in no order.

V V V V Ti V Ti Ti V V V Ti, Cm, ×2, 12.52, +44.1
V V V V Ti Ti V Ti V V Ti V, Cm, ×2, 12.46, +10.5
V V Ti V V V Ti V V V Ti Ti, Cm, ×2, 12.43, +22.2
V V Ti Ti V V Ti V V V V Ti, C2/m, ×1, 12.38, +42.7
V Ti Ti V V V V V V V Ti Ti, Cm, ×2, 12.46, +27.4
V Ti Ti V V Ti Ti V V V V V, Cm, ×2, 12.45, +17.8
V Ti V V V Ti V Ti V V Ti V, C2/m, ×1, 12.56, +14.2
V Ti Ti V V V V V V Ti V Ti, Cm, ×2, 12.42, +39.0
V Ti V V V Ti V Ti V Ti V V, Cm, ×2, 12.57, +23.3
V V V V Ti Ti V Ti V Ti V V, Cm, ×2, 12.49, +18.5
V V Ti V Ti V Ti V Ti V V V, Cm, ×2, 12.24, +46.3
Ti V V V V Ti V V V V Ti Ti, Cm, ×2, 12.40, +44.8
V V Ti V V Ti V Ti V V Ti V, Cm, ×2, 12.43, +16.1
V V V V Ti V V V Ti Ti Ti V, Cm, ×2, 12.30, +46.6
V V Ti V V V Ti Ti V V V Ti, Cm, ×2, 12.49, +45.1
V V V V Ti V Ti V V V Ti Ti, Cm, ×2, 12.45, +23.9
V Ti Ti V V V V Ti V V V Ti, Cm, ×2, 12.79, +44.1
V Ti V V V V Ti V V V Ti Ti, Cm, ×2, 12.50, +31.7
V V V Ti Ti Ti V V V V Ti V, Cm, ×2, 12.43, +36.7
V Ti V V Ti Ti Ti V V V V V, Cm, ×2, 12.52, +34.5
V V V Ti V Ti Ti V V V Ti V, Cm, ×2, 12.42, +20.3
V Ti V V Ti V V V V V Ti Ti, Cm, ×2, 12.58, +29.2
V V V Ti Ti Ti V V V Ti V V, Cm, ×2, 12.47, +40.2
V Ti V V Ti V V V V Ti V Ti, Cm, ×2, 12.54, +42.1
V V V Ti V Ti Ti V V Ti V V, Cm, ×2, 12.43, +28.4
V V Ti V V Ti V Ti V Ti V V, Cm, ×2, 12.46, +21.5
V V V V V Ti Ti V V Ti Ti V, Cm, ×2, 12.37, +14.8
V V V V V Ti V V Ti V Ti Ti, Cm, ×2, 12.68, +40.8
V V V V Ti Ti V V V Ti Ti V, C2/m, ×1, 12.39, +4.7
V V V Ti V Ti Ti V V V V Ti, Cm, ×2, 12.46, +39.1
V Ti V V V Ti V V V V Ti Ti, Cm, ×2, 12.56, +20.4
V V V Ti Ti V Ti V V V Ti V, Cm, ×2, 12.41, +31.2
V V Ti V Ti V V Ti V V Ti V, Cm, ×2, 12.43, +24.7
V V V V V Ti Ti V V V Ti Ti, Cm, ×2, 12.44, +20.9
V V Ti V V Ti V Ti V V V Ti, Cm, ×2, 12.53, +45.1
V V V V Ti V Ti V V Ti Ti V, Cm, ×2, 12.41, +16.9
V V Ti V Ti V V Ti V Ti V V, Cm, ×2, 12.45, +29.5
Ti V Ti V V Ti Ti V V V V V, Cm, ×2, 12.21, +37.4
Ti V V V V Ti V Ti V V Ti V, Cm, ×2, 12.46, +40.0
V V V Ti Ti V Ti V V Ti V V, Cm, ×2, 12.41, +38.4
V Ti V V V Ti V V V Ti V Ti, Cm, ×2, 12.52, +34.4
V Ti Ti V V V V Ti V Ti V V, Cm, ×2, 12.47, +29.6
V V Ti Ti Ti V V V V V Ti V, Cm, ×2, 12.40, +36.9
V Ti Ti V Ti V Ti V V V V V, Cm, ×2, 12.42, +28.6
V V Ti Ti V V Ti V V V Ti V, Cm, ×2, 12.33, +25.4
V V V V V Ti Ti Ti V V V Ti, Cm, ×2, 12.51, +40.0
V V V V Ti Ti V Ti V V V Ti, Cm, ×2, 12.55, +44.5
V V Ti V V V Ti V V Ti Ti V, Cm, ×2, 12.35, +14.0
V V Ti V V Ti Ti V Ti V V V, Cm, ×2, 12.22, +37.3
V V Ti Ti Ti V V V V Ti V V, Cm, ×2, 12.42, +39.0
V Ti V V Ti V V Ti V Ti V V, C2/m, ×1, 12.59, +30.7
V V Ti Ti V V Ti V V Ti V V, Cm, ×2, 12.33, +31.7
V V V V Ti Ti V V Ti V Ti V, Cm, ×2, 12.35, +35.1
Ti V Ti V V Ti V V V V Ti V, Cm, ×2, 12.23, +32.2
Ti V V V V Ti Ti Ti V V V V, Cm, ×2, 12.35, +44.1
V V V Ti V V Ti V V Ti Ti V, Cm, ×2, 12.50, +32.2
V V V Ti V Ti V V V Ti V Ti, Cm, ×2, 12.53, +41.0
V V V Ti Ti V V V V Ti Ti V, Cm, ×2, 12.44, +29.6
V V V Ti V Ti V V V V Ti Ti, C2/m, ×1, 12.58, +26.9
V Ti Ti V Ti V V Ti V V V V, Cm, ×2, 12.53, +36.7
V Ti Ti V V V Ti Ti V V V V, C2/m, ×1, 12.36, +24.8
V Ti V V V Ti Ti V V V V Ti, Cm, ×2, 12.46, +34.2
V V Ti V Ti V Ti Ti V V V V, Cm, ×2, 12.33, +23.3
V V V V Ti Ti V V Ti Ti V V, Cm, ×2, 12.32, +44.8
V V Ti V Ti V Ti V V Ti V V, C2/m, ×1, 12.32, +21.5
Ti V V V Ti Ti V V V V Ti V, Cm, ×2, 12.28, +35.3
V V Ti V V Ti V V Ti V Ti V, Cm, ×2, 12.24, +32.1
Ti Ti V V V Ti V V V V Ti V, Cm, ×2, 12.40, +38.3
V V Ti Ti V V V V V Ti Ti V, Cm, ×2, 12.37, +27.6
V V V Ti V V Ti Ti V Ti V V, Cm, ×2, 12.56, +43.6
V Ti Ti V Ti V V V V Ti V V, Cm, ×2, 12.48, +29.2
V V Ti Ti Ti V Ti V V V V V, Cm, ×2, 12.37, +38.0
V V V Ti V V Ti Ti V V Ti V, Cm, ×2, 12.53, +32.8
V Ti Ti V Ti V V V V V Ti V, Cm, ×2, 12.46, +26.6
V V V V V Ti V Ti V V Ti Ti, Cm, ×2, 12.64, +41.9
V V Ti V Ti V Ti V V V Ti V, Cm, ×2, 12.31, +15.0
V Ti Ti V V Ti V V V Ti V V, Cm, ×2, 12.47, +18.5
Ti V V V Ti V Ti V V V Ti V, Cm, ×2, 12.20, +39.1
V V Ti V Ti V V V Ti V Ti V, Cm, ×2, 12.30, +41.8
Ti V V V V Ti V V Ti V Ti V, C2/m, ×1, 12.26, +38.4
V V V V Ti Ti Ti Ti V V V V, Cm, ×2, 12.38, +16.5
V V Ti V V Ti Ti V V V Ti V, C2/m, ×1, 12.33, +5.6
V Ti V V Ti Ti V Ti V V V V, Cm, ×2, 12.58, +41.0
V Ti Ti V V Ti V V V V Ti V, Cm, ×2, 12.45, +15.2
V Ti V V V Ti Ti Ti V V V V, Cm, ×2, 12.47, +22.9
V Ti Ti V V V Ti V V V V Ti, Cm, ×2, 12.36, +33.7
Ti Ti Ti V V V V V V V Ti V, Cm, ×2, 12.21, +44.7
V V V Ti V Ti V V V Ti Ti V, Cm, ×2, 12.47, +16.4
V Ti V V Ti Ti V V V Ti V V, Cm, ×2, 12.54, +32.2
V V V V Ti V Ti V Ti V Ti V, Cm, ×2, 12.29, +37.8
Ti V Ti V Ti V V V V V Ti V, Cm, ×2, 12.19, +43.3
V V V V Ti Ti Ti V V Ti V V, Cm, ×2, 12.36, +16.5
V V Ti V V Ti Ti Ti V V V V, Cm, ×2, 12.34, +16.1
V V Ti V Ti Ti V Ti V V V V, Cm, ×2, 12.47, +25.9
V V V V Ti Ti Ti V V V Ti V, Cm, ×2, 12.37, +7.5
V Ti Ti V V Ti V Ti V V V V, Cm, ×2, 12.52, +26.0
V V V Ti Ti Ti Ti V V V V V, Cm, ×2, 12.45, +41.6
V Ti V V Ti V Ti V V V V Ti, Cm, ×2, 12.46, +40.7
V Ti V V Ti Ti V V V V Ti V, Cm, ×2, 12.50, +28.2
V V V Ti V V Ti V V V Ti Ti, Cm, ×2, 12.52, +39.0

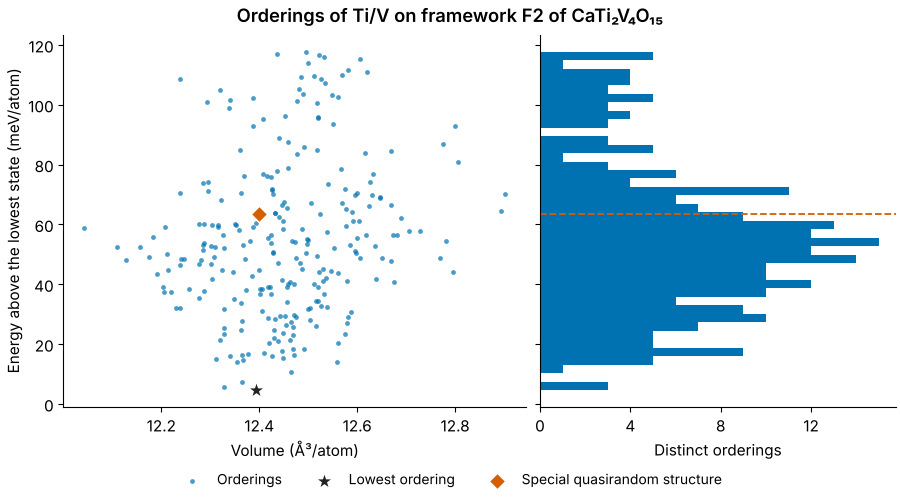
The 255 distinct orderings of Ti/V in the 44-atom cell of framework F2 lie from +4.7 to +117.8 meV/atom once relaxed. The special quasirandom structure lies at +63.3. The mean over all arrangements is +55.4.
